# Isotope shifts of the vibrations: Si3Sn2Se9O, polymorph F2

The nominal charges in Si3Sn2Se9O are Si +4, Sn +4, Se -2 and O -2.

The state of this polymorph that was run is F2-1.

The modes are from r²SCAN+rVV10, in our DFT code.

Changing an isotope changes the masses and leaves the force constants alone, so the shifts show which atoms each line belongs to. The dynamical matrix was built again from the force constants that were calculated for the vibrations at Γ, with each of the elements below in turn given another mass, and modes were paired by the overlap of their eigenvectors. A star marks a pair whose squared overlap is under 0.7, where the new mass mixes neighbouring modes and the shift means little. The masses are physical constants.

| Element | Usual mass (amu) | Substituted mass (amu) |
| --- | --- | --- |
| O | 15.999 | 17.999 |
| Si | 28.085 | 29.974 |
| Se | 78.971 | 81.917 |
| Sn | 118.710 | 123.905 |

| cm⁻¹ | Symmetry | O's share (%), and shift with ¹⁸O (cm⁻¹) | Si's share (%), and shift with ³⁰Si (cm⁻¹) | Se's share (%), and shift with ⁸²Se (cm⁻¹) | Sn's share (%), and shift with ¹²⁴Sn (cm⁻¹) |
| --- | --- | --- | --- | --- | --- |
| 27.9 | B | 3, -0.05 | 9, -0.09 | 71, -0.36 | 17, -0.10 |
| 28.8 | A | 0, -0.01 | 6, -0.06 | 72, -0.38 | 21, -0.13 |
| 33.9 | B | 3, -0.07 | 6, -0.06 | 78, -0.48 | 14, -0.10 |
| 37.7 | A | 2, -0.05 | 8, -0.10 | 68, -0.47 | 22, -0.18 |
| 38.0 | B | 1, -0.02 | 4, -0.05 | 84, -0.58 | 11, -0.09 |
| 40.1 | B | 1, -0.03 | 5, -0.07 | 81, -0.60 | 12, -0.11 |
| 41.7 | A | 0, -0.01 | 3, -0.04 | 81, -0.62 | 15, -0.14 |
| 44.2 | B | 1, -0.04 | 6, -0.09 | 78, -0.63 | 15, -0.14 |
| 45.4 | A | 0, -0.01 | 3, -0.04 | 79, -0.66 | 17, -0.17 |
| 45.9 | B | 1, -0.04 | 4, -0.05 | 69, -0.58 | 26, -0.26 |
| 47.5 | A | 1, -0.03 | 4, -0.06 | 79, -0.69 | 16, -0.17 |
| 48.1 | A | 0, 0.00 | 4, -0.06 | 74, -0.65 | 22, -0.22 |
| 48.4 | B | 1, -0.03 | 3, -0.06 | 69, -0.61 | 27, -0.29 |
| 51.2 | A | 0, -0.01 | 6, -0.10 | 74, -0.70 | 20, -0.23 |
| 51.8 | A | 0, -0.01 | 4, -0.06 | 70, -0.66 | 27, -0.30 |
| 52.2 | B | 0, -0.01 | 5, -0.09 | 79, -0.75 | 16, -0.18 |
| 53.9 | A | 2, -0.06 | 4, -0.07 | 71, -0.70 | 24, -0.28 |
| 54.3 | B | 1, -0.02 | 5, -0.10 | 73, -0.73 | 21, -0.25 |
| 54.9 | A | 0, 0.00 | 3, -0.06 | 73, -0.73 | 23, -0.28 |
| 56.6 | B | 1, -0.02 | 3, -0.06 | 81, -0.84 | 15, -0.19 |
| 57.8 | A | 0, -0.02 | 2, -0.04 | 72, -0.76 | 26, -0.32 |
| 57.9 | B | 1, -0.03 | 3, -0.05 | 74, -0.79 | 22, -0.29 |
| 59.1 | B | 2, -0.06 | 3, -0.06 | 84, -0.90 | 11, -0.15 |
| 59.4 | B | 0, -0.01 | 3, -0.06 | 84, -0.91 | 13, -0.16 |
| 60.1 | A | 1, -0.02 | 2, -0.03 | 87, -0.96 | 10, -0.14 |
| 61.3 | B | 0, -0.02 | 2, -0.05 | 77, -0.87 | 20, -0.27 |
| 61.6 | A | 0, -0.01 | 3, -0.06 | 78, -0.88 | 19, -0.25 |
| 61.8 | A | 0, -0.01 | 2, -0.05 | 76, -0.86 | 22, -0.29 |
| 63.4 | A | 1, -0.03 | 4, -0.08 | 80, -0.93 | 15, -0.21 |
| 63.4 | B | 0, 0.00 | 2, -0.05 | 77, -0.89 | 21, -0.28 |
| 64.4 | B | 1, -0.05 | 3, -0.06 | 67, -0.79 | 29, -0.40 |
| 65.2 | A | 0, 0.00 | 4, -0.08 | 73, -0.87 | 23, -0.32 |
| 66.0 | B | 1, -0.03 | 2, -0.04 | 79, -0.95 | 18, -0.26 |
| 67.3 | A | 0, -0.02 | 2, -0.04 | 86, -1.05 | 12, -0.18 |
| 68.5 | B | 1, -0.04 | 3, -0.07 | 78, -0.97 | 17, -0.25 |
| 69.1 | B | 2, -0.07 | 3, -0.06 | 79, -1.00 | 17, -0.27 |
| 70.5 | A | 1, -0.03 | 3, -0.08 | 82, -1.06 | 14, -0.22 |
| 70.9 | B | 0, -0.01 | 3, -0.08 | 67, -0.87 | 30, -0.45 |
| 71.6 | A | 0, 0.00 | 2, -0.05 | 76, -0.99 | 22, -0.35 |
| 72.5 | A | 0, -0.01 | 3, -0.07 | 77, -1.01 | 20, -0.31 |
| 73.6 | A | 0, 0.00 | 3, -0.08 | 74, -0.99 | 23, -0.35 |
| 74.0 | B | 0, 0.00 | 2, -0.04 | 85, -1.14 | 14, -0.22 |
| 75.6 | B | 1, -0.05 | 2, -0.06 | 90, -1.23 | 7, -0.12 |
| 76.1 | A | 1, -0.03 | 3, -0.08 | 78, -1.09 | 18, -0.30 |
| 77.0 | B | 1, -0.04 | 3, -0.07 | 81, -1.13 | 15, -0.24 |
| 77.4 | A | 0, -0.01 | 1, -0.03 | 82, -1.14 | 17, -0.26 |
| 79.0 | B | 0, -0.01 | 2, -0.06 | 85, -1.21 | 13, -0.21 |
| 79.6 | A | 0, -0.01 | 3, -0.08 | 75, -1.09 | 22, -0.38 |
| 81.0 | B | 0, -0.02 | 4, -0.10 | 85, -1.25 | 12, -0.20 |
| 81.3 | B | 1, -0.04 | 4, -0.10 | 87, -1.29 | 8, -0.14 |
| 82.5 | A | 0, -0.01 | 3, -0.08 | 77, -1.16 | 20, -0.37 |
| 83.6 | A | 0, -0.01 | 3, -0.07 | 92, -1.39 | 5, -0.08 |
| 87.3 | B | 1, -0.04 | 3, -0.08 | 82, -1.31 | 14, -0.26 |
| 89.2 | B | 1, -0.04 | 2, -0.07 | 83, -1.35 | 14, -0.26 |
| 89.7 | A | 0, 0.00 | 1, -0.02 | 88, -1.44 | 11, -0.21 |
| 91.5 | A | 0, 0.00 | 1, -0.04 | 82, -1.36 | 17, -0.33 |
| 92.4 | B | 1, -0.05 | 6, -0.20 | 80, -1.35 | 12, -0.25 |
| 92.9 | A | 0, 0.00 | 1, -0.02 | 90, -1.51 | 10, -0.19 |
| 94.8 | B | 3, -0.20 | 8, -0.25 | 77, -1.33 | 12, -0.24 |
| 98.7 | B | 5, -0.29 | 9, -0.30 | 65, -1.17 | 21, -0.45 |
| 99.7 | B | 4, -0.28 | 8, -0.26 | 64, -1.16 | 24, -0.51 |
| 102.1 | A | 1, -0.07 | 8, -0.29 | 77, -1.44 | 14, -0.32 |
| 103.0 | A | 1, -0.06 | 11, -0.35 | 81, -1.51 | 7, -0.15 |
| 106.3 | B | 3, -0.23 | 13, -0.47 | 76, -1.47 | 8, -0.18 |
| 109.2 | A | 0, -0.01 | 12, -0.43 | 80, -1.60 | 8, -0.19 |
| 111.9 | A | 1, -0.05 | 11, -0.43 | 78, -1.60 | 10, -0.23 |
| 112.0 | B | 3, -0.24 | 13, -0.47 | 69, -1.41 | 15, -0.37 |
| 113.2 | B | 6, -0.46 | 13, -0.51 | 67, -1.39 | 13, -0.31 |
| 114.2 | B | 3, -0.21 | 10, -0.38 | 73, -1.53 | 14, -0.33 |
| 115.0 | A | 0, -0.02 | 9, -0.36 | 70, -1.47 | 21, -0.51 |
| 117.5 | A | 0, -0.03 | 10, -0.39 | 78, -1.67 | 12, -0.31 |
| 117.6 | B | 2, -0.12 | 8, -0.33 | 70, -1.51 | 20, -0.50 |
| 120.3 | B | 2, -0.17 | 9, -0.36 | 70, -1.54 | 18, -0.46 |
| 120.9 | A | 0, -0.02 | 8, -0.32 | 72, -1.58 | 20, -0.54 |
| 122.0 | A | 3, -0.30 | 11, -0.46 | 72, -1.62 | 13, -0.34 |
| 123.2 | A | 4, -0.25 | 8, -0.34 | 69, -1.53 | 19, -0.49 |
| 126.6 | B | 0, 0.00 | 13, -0.56 | 76, -1.76 | 11, -0.29 |
| 128.5 | B | 0, -0.01 | 13, -0.57 | 76, -1.78 | 11, -0.29 |
| 131.2 | A | 3, -0.22 | 12, -0.54 | 74, -1.78 | 11, -0.30 |
| 137.3 | A | 0, -0.04 | 14, -0.65 | 82, -2.06 | 3, -0.09 |
| 141.8 | A | 3, -0.38 | 17, -0.81 | 76, -1.97 | 4, -0.14 |
| 143.8 | B | 0, -0.03 | 14, -0.65 | 81, -2.12 | 5, -0.16 |
| 145.0 | A | 10, -0.85 | 21, -0.99 | 62, -1.68 | 7, -0.22 |
| 148.2 | A | 3, -0.22 | 14, -0.68 | 72, -1.91 | 11, -0.35 |
| 152.3 | B | 0, -0.02 | 14, -0.71 | 82, -2.29 | 4, -0.11 |
| 153.0 | B | 0, -0.02 | 14, -0.71 | 84, -2.35 | 2, -0.06 |
| 161.6 | B | 9, -0.90 | 19, -1.06 | 67, -2.00 | 4, -0.15 |
| 164.3 | B | 11, -1.13 | 19, -1.06 | 68, -2.05 | 3, -0.09 |
| 169.5 | A | 0, -0.01 | 13, -0.75 | 85, -2.62 | 2, -0.08 |
| 175.0 | A | 2, -0.30 | 4, -0.24 | 92, -2.96 | 3, -0.11 |
| 176.8 | B | 10, -1.17 | 2, -0.12 | 87, -2.80 | 2, -0.06 |
| 178.0 | A | 10, -1.01 | 7, -0.39 | 81, -2.61 | 3, -0.10 |
| 183.7 | B | 17, -2.16 | 4, -0.24 | 76, -2.58 | 3, -0.13 |
| 185.7 | A | 2, -0.23 | 2, -0.09 | 95, -3.19 | 2, -0.06 |
| 190.1 | B | 5, -0.65 | 2, -0.10 | 92, -3.18 | 2, -0.08 |
| 193.1 | A | 0, -0.05 | 1, -0.05 | 97, -3.40 | 2, -0.08 |
| 193.8 | B | 0, -0.06 | 1, -0.04 | 98, -3.45 | 1, -0.05 |
| 196.5 | A | 1, -0.06 | 1, -0.08 | 98, -3.49 | 1, -0.02 |
| 205.7 | A | 0, -0.01 | 0, -0.03 | 96, -3.58 | 4, -0.18 |
| 208.3 | B | 35, -4.24 | 4, -0.25 | 44, -1.63 | 18, -0.80 |
| 209.3 | B | 9, -2.06 | 2, -0.13 | 73, -2.88 | 15, -0.71 |
| 211.6 | A | 2, -0.28 | 1, -0.06 | 83, -3.24 | 14, -0.65 |
| 213.8 | B | 10, -0.02* | 1, -0.15* | 79, -3.47* | 11, -0.43 |
| 213.8 | B | 14, -2.15* | 1, -0.04* | 70, -2.23* | 15, -0.76 |
| 214.1 | A | 0, -0.02 | 0, -0.02 | 92, -3.57 | 8, -0.38 |
| 216.0 | B | 1, -0.12 | 0, -0.03 | 88, -3.43 | 10, -0.49 |
| 216.1 | A | 8, -1.09 | 3, -0.25 | 66, -2.58 | 22, -1.01 |
| 223.3 | B | 1, -0.15 | 0, -0.02 | 73, -2.96 | 25, -1.19 |
| 223.5 | A | 1, -0.10 | 1, -0.04 | 88, -3.70 | 10, -0.68 |
| 224.6 | B | 6, -0.93 | 3, -0.25 | 61, -2.48 | 30, -1.43 |
| 224.8 | A | 0, -0.08 | 0, -0.01 | 78, -3.15 | 21, -1.01 |
| 225.8 | A | 1, -0.15 | 0, -0.03 | 76, -3.00 | 23, -0.92 |
| 226.7 | B | 2, -0.25 | 1, -0.04 | 73, -2.94 | 25, -1.16 |
| 227.4 | A | 3, -0.32 | 1, -0.06 | 65, -2.68 | 32, -1.52 |
| 228.6 | B | 5, -0.77 | 3, -0.26 | 62, -2.55 | 29, -1.40 |
| 229.0 | A | 1, -0.14 | 0, -0.02 | 70, -2.86 | 29, -1.35 |
| 231.7 | B | 7, -0.99 | 4, -0.34 | 67, -2.74 | 21, -1.02 |
| 235.1 | B | 3, -0.39 | 2, -0.16 | 60, -2.53 | 35, -1.73 |
| 235.3 | A | 1, -0.12 | 0, -0.04 | 64, -2.70 | 35, -1.74 |
| 239.7 | B | 3, -0.68 | 1, -0.05 | 59, -2.57 | 37, -1.89 |
| 240.9 | A | 0, -0.12 | 0, -0.03 | 59, -2.58 | 40, -2.00 |
| 241.7 | B | 8, -1.31 | 3, -0.23 | 59, -2.56 | 30, -1.61 |
| 242.7 | A | 2, -0.40 | 1, -0.07 | 58, -2.54 | 39, -2.02 |
| 243.3 | A | 1, -0.26 | 1, -0.05 | 58, -2.56 | 40, -2.06 |
| 244.0 | B | 13, -1.48 | 2, -0.16 | 59, -2.57 | 27, -1.29 |
| 244.9 | A | 4, -0.70 | 1, -0.11 | 56, -2.44 | 39, -1.99 |
| 246.2 | B | 4, -0.71 | 1, -0.07 | 57, -2.53 | 38, -1.97 |
| 246.9 | A | 1, -0.16 | 1, -0.05 | 58, -2.57 | 41, -2.12 |
| 247.7 | B | 5, -0.47 | 1, -0.09 | 59, -2.62 | 36, -1.83 |
| 249.9 | B | 3, -0.31 | 1, -0.11 | 59, -2.64 | 37, -1.85 |
| 251.5 | A | 9, -1.84 | 6, -0.54 | 57, -2.58 | 29, -1.72 |
| 253.4 | A | 10, -1.04 | 5, -0.34 | 55, -2.52 | 30, -1.33 |
| 259.9 | B | 26, -3.52 | 7, -0.58 | 50, -2.32 | 17, -0.91 |
| 261.0 | B | 20, -2.64 | 8, -0.64 | 53, -2.49 | 19, -0.98 |
| 267.5 | A | 49, -7.15 | 6, -0.52 | 39, -1.87 | 6, -0.32 |
| 325.5 | A | 73, -13.81 | 13, -1.56 | 14, -0.78 | 1, -0.04 |
| 329.1 | A | 60, -11.26 | 26, -2.74 | 14, -0.79 | 0, -0.01 |
| 357.0 | B | 41, -8.70 | 49, -5.69 | 10, -0.66 | 0, -0.01 |
| 357.5 | A | 0, 0.00 | 75, -8.51 | 25, -1.58 | 1, -0.04 |
| 362.6 | B | 46, -9.88 | 45, -5.29 | 9, -0.60 | 0, -0.01 |
| 376.1 | B | 0, -0.01 | 78, -9.40 | 21, -1.42 | 0, -0.03 |
| 378.7 | B | 0, 0.00 | 79, -9.48 | 21, -1.42 | 1, -0.04 |
| 386.8 | A | 1, 0.03 | 81, -10.13 | 18, -1.30* | 0, -0.04 |
| 386.9 | A | 1, 0.12 | 80, -9.89 | 18, -1.16* | 1, -0.05 |
| 390.6 | A | 63, -16.17 | 31, -5.02 | 7, -0.46 | 0, -0.01 |
| 395.6 | B | 0, -0.05 | 81, -10.17 | 18, -1.31 | 1, -0.06 |
| 398.5 | A | 6, -0.56 | 76, -8.45 | 17, -1.21 | 1, -0.05 |
| 407.1 | B | 0, -0.11 | 81, -10.53 | 18, -1.30 | 1, -0.05 |
| 411.7 | A | 6, -1.14 | 80, -10.52 | 13, -0.96 | 1, -0.09 |
| 415.0 | B | 0, 0.05 | 82, -10.81 | 18, -1.33 | 0, -0.04 |
| 416.5 | B | 9, -1.81 | 79, -10.46 | 12, -0.87 | 1, -0.07 |
| 418.6 | A | 4, -0.90 | 81, -10.87 | 14, -1.02 | 1, -0.06 |
| 422.1 | B | 9, -1.85 | 78, -10.48 | 13, -0.97 | 1, -0.06 |
| 434.0 | B | 0, -0.08 | 83, -11.45 | 16, -1.27 | 1, -0.06 |
| 434.2 | A | 1, -0.22 | 82, -11.39 | 16, -1.25 | 1, -0.06 |
| 436.4 | B | 0, -0.11 | 83, -11.53 | 16, -1.27 | 1, -0.06 |
| 438.8 | A | 0, -0.08 | 84, -11.76 | 15, -1.20 | 0, -0.04 |
| 444.0 | A | 0, -0.04 | 83, -11.77 | 16, -1.29 | 1, -0.06 |
| 445.6 | A | 0, -0.07 | 83, -11.85 | 16, -1.27 | 1, -0.06 |
| 446.2 | B | 0, -0.05 | 83, -11.85 | 16, -1.29 | 0, -0.04 |
| 450.1 | B | 0, -0.06 | 84, -12.00 | 16, -1.30 | 0, -0.02 |
| 450.9 | A | 0, -0.06 | 83, -12.01 | 16, -1.30 | 0, -0.04 |
| 453.3 | A | 6, -1.62 | 81, -11.67 | 12, -1.00 | 1, -0.08 |
| 455.9 | B | 5, -1.29 | 82, -11.87 | 13, -1.04 | 0, -0.04 |
| 456.0 | A | 2, -0.48 | 83, -12.03 | 14, -1.18 | 1, -0.06 |
| 463.8 | B | 5, -1.18 | 82, -12.18 | 13, -1.09 | 0, -0.03 |
| 466.6 | A | 12, -2.59 | 76, -11.19 | 11, -0.95 | 1, -0.06 |
| 470.3 | B | 1, -0.27 | 85, -12.73 | 14, -1.14 | 0, -0.03 |
| 473.3 | B | 0, -0.06 | 86, -13.01 | 14, -1.15 | 0, -0.01 |
| 516.9 | A | 38, -11.02 | 60, -9.90 | 2, -0.21 | 0, 0.00 |
| 701.7 | A | 14, -5.59 | 85, -19.08 | 0, -0.04 | 0, 0.00 |
| 716.1 | B | 19, -7.28* | 81, -18.53 | 0, -0.03 | 0, 0.00 |
| 716.3 | B | 20, -8.01* | 80, -18.27 | 0, -0.03 | 0, 0.00 |
| 1005.0 | A | 77, -43.54 | 23, -7.39 | 0, -0.01 | 0, 0.00 |
| 1009.3 | B | 77, -43.68 | 23, -7.42 | 0, -0.01 | 0, 0.00 |
| 1023.1 | B | 77, -44.32 | 23, -7.51 | 0, -0.01 | 0, 0.00 |
| 1100.8 | A | 86, -53.40 | 14, -4.98 | 0, 0.00 | 0, 0.00 |

For a small change of mass, or a mode that the element dominates, and unless the mode mixes with a near one of its own symmetry, a shift is close to ω[√(1 − s(1 − m/m′)) − 1], where m and m′ are the two masses and s is the element's share of the kinetic energy. That is exact for a diatomic molecule, and for any mode to first order in the change of mass. For the mode at 1101 cm⁻¹ (A) with ¹⁸O that is 1100.8 × [√(1 − 0.855 × 0.1111) − 1] = -53.61 cm⁻¹, against -53.40 from the whole matrix. The shifts are harmonic, and leave out the change of volume and the disorder of a mixture of isotopes.

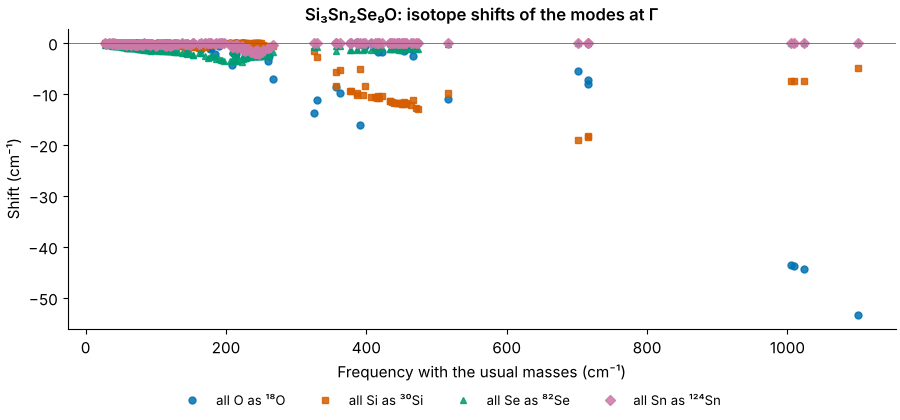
How far each real mode at Γ of polymorph F2 of Si3Sn2Se9O moves when all atoms of one element are given another isotope's mass.
